# Work function: Sc2Ti3Si3H30, polymorph S52

The slabs' levels are VASP's, in r²SCAN+rVV10.

The nominal charges in Sc2Ti3Si3H30 are Sc +3, Ti +4, Si +4 and H -1.

## Set-up

The slabs are cut from polymorph S52, as DFT relaxed it. The slabs are those of the surface energies, with the same indices.

As it is calculated here, without spin or U, the crystal is a metal, so it has a work function and no band edges. That is the energy from the Fermi level to the vacuum just outside a face.

## The (001) face

The slab has 38 atoms in 1 repeat of the crystal, and as cut is 23.9 Å thick. No thicker one was run in DFT.

This is VASP's electrostatic energy of an electron, averaged over planes, on the slab's own zero. Each pair is a height above the slab's middle in Å and the energy in eV.

```
−18.90 3.779; −18.40 3.779; −17.90 3.778; −17.40 3.777; −16.90 3.776; −16.40 3.775; −15.90 3.774; −15.40 3.773; −14.90 3.772; −14.40 3.771; −13.90 3.768; −13.40 3.752; −12.90 3.656; −12.40 3.102; −11.90 2.425; −11.40 2.820; −10.90 3.414; −10.40 2.715; −9.90 1.955; −9.40 2.498; −8.90 2.633; −8.40 2.827; −7.90 3.337; −7.40 2.626; −6.90 2.124; −6.40 1.861; −5.90 1.671; −5.40 −3.311; −4.90 −6.824; −4.40 −2.422; −3.90 −3.318; −3.40 −11.766; −2.90 −16.929; −2.40 −7.981; −1.90 −2.594; −1.40 −5.667; −0.90 −10.501; −0.40 −12.553; 0.10 −12.638; 0.60 −6.073; 1.10 −4.683; 1.60 −10.457; 2.10 −12.449; 2.60 −9.404; 3.10 −3.478; 3.60 0.978; 4.10 1.945; 4.60 0.513; 5.10 0.546; 5.60 1.522; 6.10 1.499; 6.60 2.010; 7.10 1.297; 7.60 0.566; 8.10 1.000; 8.60 0.656; 9.10 1.842; 9.60 2.189; 10.10 1.503; 10.60 0.203; 11.10 −0.154; 11.60 1.292; 12.10 2.237; 12.60 2.405; 13.10 2.433; 13.60 2.440; 14.10 2.442; 14.60 2.445; 15.10 2.447; 15.60 2.449; 16.10 2.451; 16.60 2.453; 17.10 2.455; 17.60 2.456; 18.10 2.457; 18.60 2.457; 19.10 2.458
```

The vacuum level, read 1.5 Å from the cell's edge, is 3.778 eV below the slab and 2.456 above it. It changes by 0.001 eV over the next 0.7 Å inward.

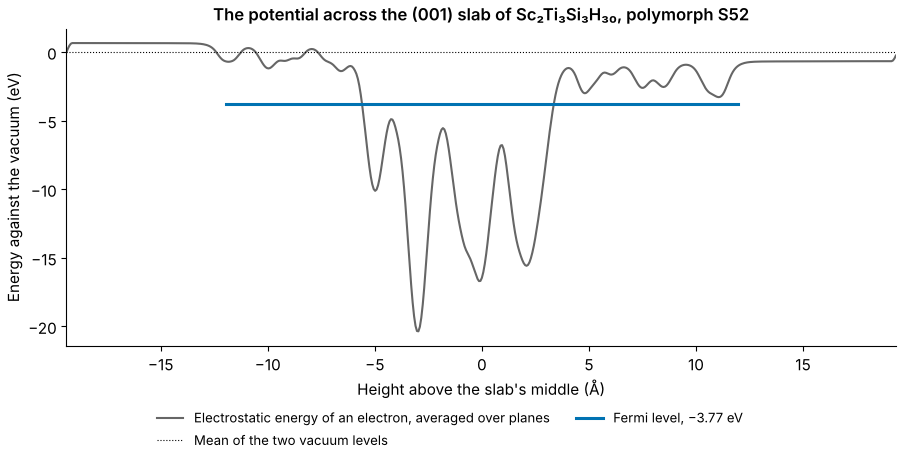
The potential across the (001) slab in r²SCAN+rVV10, with its Fermi level. The step at the cell's edge is the dipole correction.

```
 E-fermi :  -0.6540     XC(G=0):  -4.9028     alpha+bet : -4.6266
```

The slab's Fermi level is −0.654 eV, so its work function is 4.43 and 3.11 eV below and above.

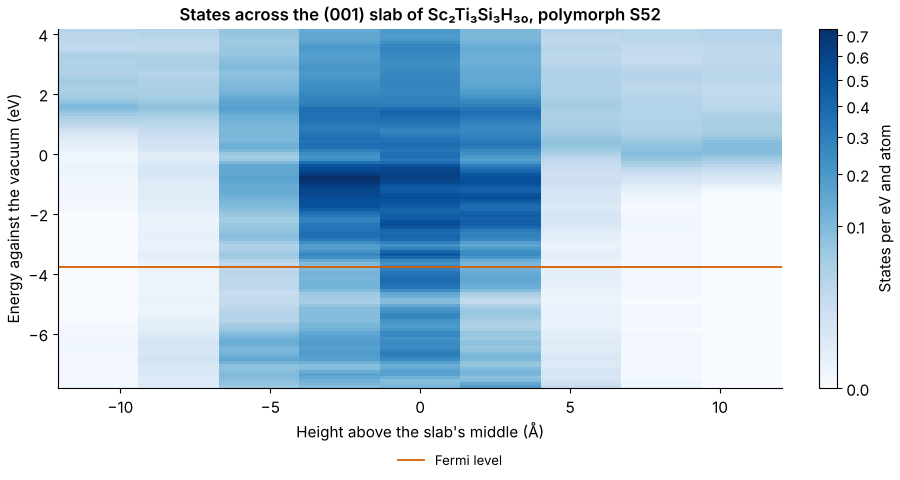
The density of states in slices across the (001) slab in r²SCAN+rVV10, counting only what lies within the atoms' spheres, with each atom shared between its two nearest slices. It comes from a 16×9×1 mesh with each level broadened by a Gaussian of 0.1 eV, so edges are blurred and a wide band can show false dips. The colour scale is stretched at its low end, so that faint states show.

## The (011) face

The slab has 76 atoms in 2 repeats of the crystal, and as cut is 11.3 Å thick. No thicker one was run in DFT.

This is VASP's electrostatic energy of an electron, averaged over planes, on the slab's own zero. Each pair is a height above the slab's middle in Å and the energy in eV.

```
−12.61 2.095; −12.11 2.095; −11.61 2.095; −11.11 2.095; −10.61 2.095; −10.11 2.095; −9.61 2.095; −9.11 2.095; −8.61 2.095; −8.11 2.092; −7.61 2.081; −7.11 2.035; −6.61 1.845; −6.11 1.258; −5.61 0.075; −5.11 −3.009; −4.61 −3.661; −4.11 −2.484; −3.61 −2.792; −3.11 −3.128; −2.61 −3.039; −2.11 −3.848; −1.61 −5.247; −1.11 −4.021; −0.61 −1.169; −0.11 −0.841; 0.39 −3.102; 0.89 −4.402; 1.39 −3.188; 1.89 −1.949; 2.39 −2.426; 2.89 −3.020; 3.39 −2.658; 3.89 −2.969; 4.39 −3.192; 4.89 −2.410; 5.39 −1.030; 5.89 1.097; 6.39 1.938; 6.89 2.205; 7.39 2.390; 7.89 2.429; 8.39 2.438; 8.89 2.439; 9.39 2.440; 9.89 2.441; 10.39 2.441; 10.89 2.442; 11.39 2.442; 11.89 2.442; 12.39 2.442
```

The vacuum level, read 1.5 Å from the cell's edge, is 2.095 eV below the slab and 2.442 above it. It changes by 0.000 eV over the next 0.7 Å inward.

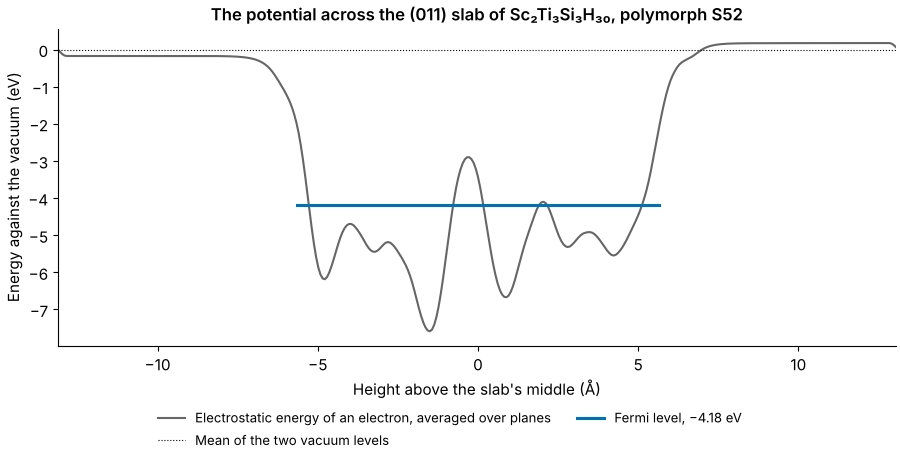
The potential across the (011) slab in r²SCAN+rVV10, with its Fermi level. The step at the cell's edge is the dipole correction.

At each point of the relaxation the driver returned the mean vacuum level and the Fermi level, in eV.

| Point | Vacuum | Fermi level | Difference |
| --- | --- | --- | --- |
| 1 | 2.277 | −1.874 | 4.151 |
| 2 | 2.269 | −1.911 | 4.180 |

```
 E-fermi :  -1.9106     XC(G=0):  -3.4915     alpha+bet : -3.0879
```

The slab's Fermi level is −1.911 eV, so its work function is 4.01 and 4.35 eV below and above.

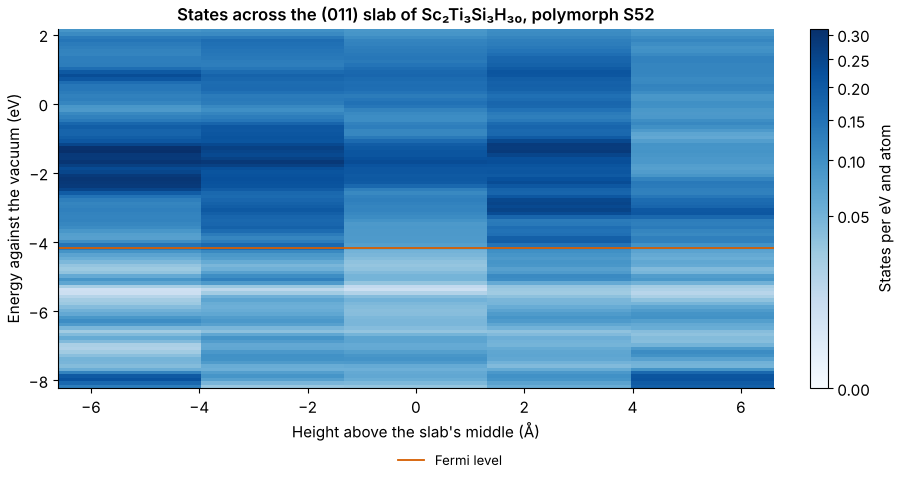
The density of states in slices across the (011) slab in r²SCAN+rVV10, counting only what lies within the atoms' spheres, with each atom shared between its two nearest slices. It comes from a 11×2×1 mesh with each level broadened by a Gaussian of 0.1 eV, so edges are blurred and a wide band can show false dips. The colour scale is stretched at its low end, so that faint states show.

## Result and limits

In r²SCAN+rVV10 the work function is 4.43 and 3.11 eV on the two sides of (001) and 4.01 and 4.35 eV on the two sides of (011). The faces are clean and in vacuum. Water, adsorbates or another termination add dipoles, which would move these levels. Spin–orbit coupling is left out.
